# Thermal expansion and heat capacity: Eu3LuMg, polymorph F3

Eu3LuMg is treated as an alloy, with no charges.

The phonons here are calculated in the learned interatomic potential that was used for the structure search.

A harmonic crystal doesn't expand. A real one does because its frequencies change with strain, so that straining it can lower the phonons' free energy at the cost of some elastic energy. Two routes are taken. The first expands to first order about the static structure, which gives every direction. The second finds the least of the free energy over several volumes, which also gives the bulk modulus against temperature, but it keeps the static shape of the cell at each volume. Neither includes the change of frequency that the phonons' own amplitudes bring.

Polymorph F3's values are those of ordering F3-1 (Ama2, 30 atoms) alone. It stands for 100% of the weight at 300 K, which is its own and that of any other orderings that weren't calculated and are assigned to it. It is periodic, so disorder among the sites isn't included.

## Polymorph F3

The ordering (Ama2, 30 atoms) was taken from DFT and relaxed again in the learned potential, since phonons need a structure at rest in the forces that are used. Its volume went from 36.374 to 37.117 Å³ per atom, a change of 2.0%, and the furthest that an atom moved within the cell was 0.045 Å. The conventional cell is then a = 5.562, b = 5.789 and c = 69.161 Å, with α = 90.0°, β = 90.0° and γ = 90.0°.

The force constants come from moving each of the 30 atoms of the primitive cell by ±0.02 Å along three axes, in a supercell of 1200 atoms whose shortest repeat is 36.5 Å. On a mesh of 16×14×2 wave vectors, which avoids Γ, the frequencies reach 6.16 THz and average 2.52 THz. The lowest is 0.12 THz, so none is imaginary.

The mesh's modes are spread as follows, per atom of the crystal. Each mode is divided among the elements by their shares of its kinetic energy.

| Frequency (THz) | All | Mg | Eu | Lu |
| --- | --- | --- | --- | --- |
| 0.00 to 0.21 | 0.0012 | 0.0000 | 0.0008 | 0.0003 |
| 0.21 to 0.41 | 0.0089 | 0.0003 | 0.0065 | 0.0021 |
| 0.41 to 0.62 | 0.0262 | 0.0008 | 0.0205 | 0.0048 |
| 0.62 to 0.82 | 0.0494 | 0.0013 | 0.0403 | 0.0077 |
| 0.82 to 1.03 | 0.0997 | 0.0023 | 0.0853 | 0.0121 |
| 1.03 to 1.23 | 0.1751 | 0.0039 | 0.1541 | 0.0171 |
| 1.23 to 1.44 | 0.2372 | 0.0045 | 0.2039 | 0.0288 |
| 1.44 to 1.64 | 0.3121 | 0.0059 | 0.2590 | 0.0471 |
| 1.64 to 1.85 | 0.3074 | 0.0048 | 0.2471 | 0.0555 |
| 1.85 to 2.06 | 0.2891 | 0.0041 | 0.2239 | 0.0611 |
| 2.06 to 2.26 | 0.2705 | 0.0032 | 0.2245 | 0.0428 |
| 2.26 to 2.47 | 0.3231 | 0.0029 | 0.2705 | 0.0497 |
| 2.47 to 2.67 | 0.0839 | 0.0012 | 0.0346 | 0.0481 |
| 2.67 to 2.88 | 0.0536 | 0.0013 | 0.0031 | 0.0492 |
| 2.88 to 3.08 | 0.0780 | 0.0022 | 0.0018 | 0.0740 |
| 3.08 to 3.29 | 0.0372 | 0.0006 | 0.0004 | 0.0362 |
| 3.29 to 3.49 | 0.0473 | 0.0008 | 0.0003 | 0.0462 |
| 3.90 to 4.11 | 0.0065 | 0.0056 | 0.0009 | 0.0000 |
| 4.11 to 4.32 | 0.0256 | 0.0227 | 0.0029 | 0.0000 |
| 4.32 to 4.52 | 0.0179 | 0.0164 | 0.0014 | 0.0001 |
| 4.52 to 4.73 | 0.0949 | 0.0863 | 0.0031 | 0.0056 |
| 4.73 to 4.93 | 0.1283 | 0.1181 | 0.0068 | 0.0034 |
| 4.93 to 5.14 | 0.0107 | 0.0100 | 0.0007 | 0.0000 |
| 5.14 to 5.34 | 0.0893 | 0.0844 | 0.0022 | 0.0027 |
| 5.34 to 5.55 | 0.0905 | 0.0852 | 0.0028 | 0.0025 |
| 5.55 to 5.75 | 0.0030 | 0.0027 | 0.0002 | 0.0000 |
| 5.75 to 5.96 | 0.0089 | 0.0085 | 0.0002 | 0.0002 |
| 5.96 to 6.17 | 0.1244 | 0.1196 | 0.0020 | 0.0028 |

### Heat capacity and entropy

With x = hν/kT, a mode adds k·x²eˣ/(eˣ − 1)² to the heat capacity, k[x/(eˣ − 1) − ln(1 − e⁻ˣ)] to the entropy, and hν/2 + kT ln(1 − e⁻ˣ) to the free energy. These are averaged over the mesh, and given per atom. The mean square frequency is 8.48 THz², which corresponds to a Debye temperature of (h/k)·√(5⟨ν²⟩/3) = 180 K.

| T (K) | Free energy (meV) | Energy (meV) | Entropy (k) | Cv (k) | Cv (J/(g K)) |
| --- | --- | --- | --- | --- | --- |
| 0 | 15.65 | 15.65 | 0.0000 | 0.0000 | 0.0000 |
| 30 | 15.10 | 16.86 | 0.6777 | 1.2523 | 0.0795 |
| 40 | 14.34 | 18.12 | 1.0965 | 1.6556 | 0.1051 |
| 50 | 13.22 | 19.68 | 1.4986 | 1.9434 | 0.1233 |
| 75 | 9.01 | 24.39 | 2.3791 | 2.3782 | 0.1509 |
| 100 | 3.09 | 29.78 | 3.0972 | 2.6020 | 0.1651 |
| 125 | −4.25 | 35.53 | 3.6926 | 2.7274 | 0.1731 |
| 150 | −12.76 | 41.49 | 4.1971 | 2.8031 | 0.1779 |
| 200 | −32.68 | 53.77 | 5.0161 | 2.8846 | 0.1830 |
| 250 | −55.74 | 66.29 | 5.6646 | 2.9247 | 0.1856 |
| 300 | −81.34 | 78.95 | 6.2000 | 2.9471 | 0.1870 |
| 350 | −109.05 | 91.68 | 6.6554 | 2.9609 | 0.1879 |
| 400 | −138.60 | 104.45 | 7.0514 | 2.9699 | 0.1885 |
| 450 | −169.75 | 117.27 | 7.4016 | 2.9762 | 0.1888 |
| 500 | −202.33 | 130.10 | 7.7154 | 2.9807 | 0.1891 |
| 600 | −271.23 | 155.81 | 8.2594 | 2.9865 | 0.1895 |
| 700 | −344.44 | 181.56 | 8.7201 | 2.9901 | 0.1897 |
| 800 | −421.35 | 207.34 | 9.1195 | 2.9924 | 0.1899 |
| 900 | −501.48 | 233.13 | 9.4721 | 2.9940 | 0.1900 |
| 1000 | −584.49 | 258.94 | 9.7876 | 2.9951 | 0.1901 |

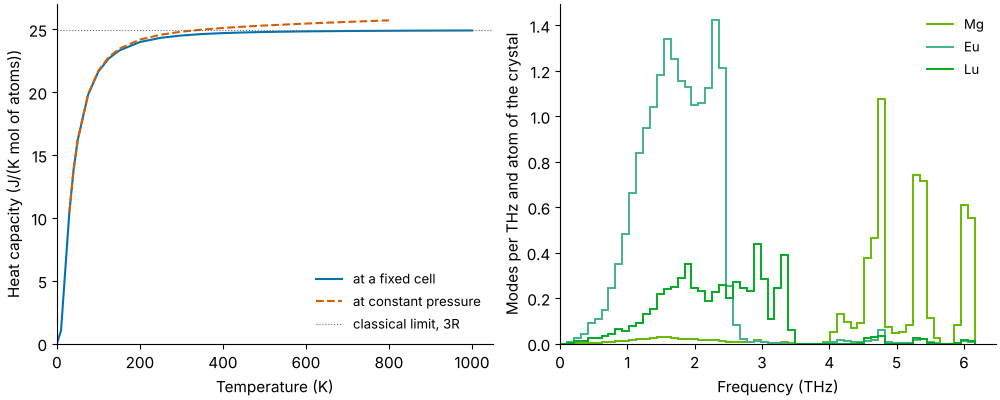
The lattice's heat capacity in F3 (left), and the density of the phonons from which it comes, divided among the elements by their shares of each mode's kinetic energy (right). The curve at constant pressure ends before the strain from warming passes 1.7% in the mean or 3% in one direction.

### Stiffness

The cell was strained by ±0.6% in each of the six Voigt directions, with shears as engineering strains, and its atoms were relaxed each time. x, y and z are the Cartesian axes in which the conventional cell's unit vectors are a = (−1.000, 0.000, 0.000), b = (0.000, 1.000, 0.000), c = (0.000, 0.000, −1.000). Stresses are in GPa, and positive in tension.

| Strain | xx | yy | zz | yz | xz | xy | Energy (meV/atom) | Largest shift (Å) |
| --- | --- | --- | --- | --- | --- | --- | --- | --- |
| +xx | 0.225 | 0.063 | 0.087 | 0.000 | 0.000 | 0.000 | 0.157 | 0.008 |
| −xx | −0.232 | −0.066 | −0.091 | 0.000 | 0.000 | 0.000 | 0.160 | 0.008 |
| +yy | 0.064 | 0.181 | 0.072 | 0.000 | 0.000 | 0.000 | 0.126 | 0.017 |
| −yy | −0.064 | −0.183 | −0.077 | 0.000 | 0.000 | 0.000 | 0.127 | 0.017 |
| +zz | 0.088 | 0.073 | 0.123 | 0.000 | 0.000 | 0.000 | 0.086 | 0.017 |
| −zz | −0.091 | −0.076 | −0.126 | 0.000 | 0.000 | 0.000 | 0.087 | 0.017 |
| +yz | 0.000 | −0.001 | −0.001 | 0.102 | 0.000 | 0.000 | 0.071 | 0.011 |
| −yz | 0.000 | −0.001 | −0.001 | −0.102 | 0.000 | 0.000 | 0.071 | 0.010 |
| +xz | −0.001 | 0.000 | −0.001 | 0.000 | 0.117 | 0.000 | 0.082 | 0.008 |
| −xz | −0.001 | 0.000 | −0.001 | 0.000 | −0.117 | 0.000 | 0.081 | 0.008 |
| +xy | −0.002 | 0.000 | 0.000 | 0.000 | 0.000 | 0.070 | 0.049 | 0.009 |
| −xy | −0.002 | 0.000 | 0.000 | 0.000 | 0.000 | −0.071 | 0.049 | 0.009 |

Each column of the stiffness is the difference between two such stresses over 0.012. So C₁₁ = (0.225 − (−0.232))/0.012 = 38.0 GPa. Making the matrix symmetric and giving it the relaxed structure's symmetry changes no entry by more than 0.1 GPa.

| C (GPa) | xx | yy | zz | yz | xz | xy |
| --- | --- | --- | --- | --- | --- | --- |
| xx | 38.0 | 10.7 | 14.9 | 0.0 | 0.0 | 0.0 |
| yy | 10.7 | 30.3 | 12.4 | 0.0 | 0.0 | 0.0 |
| zz | 14.9 | 12.4 | 20.8 | 0.0 | 0.0 | 0.0 |
| yz | 0.0 | 0.0 | 0.0 | 17.0 | 0.0 | 0.0 |
| xz | 0.0 | 0.0 | 0.0 | 0.0 | 19.5 | 0.0 |
| xy | 0.0 | 0.0 | 0.0 | 0.0 | 0.0 | 11.8 |

Its least eigenvalue is 10.1 GPa, so it resists every strain. Its inverse is the compliance S, and one over the sum of S's upper left nine entries is the static bulk modulus under even pressure, 17.4 GPa.

### Grüneisen parameters

The force constants were calculated again in each of the twelve strained cells. A mode with eigenvector e and angular frequency ω then has γᵢ = −⟨e|∂D/∂εᵢ|e⟩/(2ω²) = −∂ln ω/∂εᵢ, where D is the dynamical matrix, and its volume parameter is the mean of γ along x, y and z. The optical modes at Γ are these. Each tensor is given the relaxed structure's symmetry, since a supercell can have less. Modes within 0.005 THz share their mean.

| Mode | THz | Mostly | γ xx | γ yy | γ zz | γ volume |
| --- | --- | --- | --- | --- | --- | --- |
| 4 | 0.45 | Eu 57% | −0.64 | 2.02 | 2.51 | 1.30 |
| 5 | 0.49 | Eu 55% | 1.54 | −0.13 | 2.09 | 1.16 |
| 6 | 0.50 | Eu 60% | 1.37 | 0.96 | 2.00 | 1.44 |
| 7 | 0.54 | Eu 97% | −0.52 | 2.41 | 1.79 | 1.22 |
| 8 | 0.57 | Eu 96% | 1.91 | 0.34 | 1.56 | 1.27 |
| 9 | 0.63 | Eu 97% | 0.79 | 0.89 | 1.41 | 1.03 |
| 10 | 0.93 | Eu 80% | −0.89 | 2.69 | 1.80 | 1.20 |
| 11 | 0.99 | Eu 80% | 1.95 | 0.35 | 1.69 | 1.33 |
| 12 | 1.02 | Eu 93% | −0.79 | 2.18 | 1.99 | 1.13 |
| 13 | 1.10 | Eu 91% | 1.54 | −0.16 | 1.73 | 1.04 |
| 14 | 1.11 | Eu 83% | 0.83 | 0.82 | 1.59 | 1.08 |
| 15 | 1.26 | Eu 91% | 1.09 | 0.29 | 1.50 | 0.96 |
| 16 | 1.32 | Eu 91% | −1.06 | 2.76 | 1.93 | 1.21 |
| 17 | 1.44 | Eu 94% | −1.00 | 2.23 | 1.85 | 1.03 |
| 18 | 1.45 | Eu 91% | 1.68 | −0.04 | 1.78 | 1.14 |
| 19 | 1.53 | Lu 82% | 7.78 | −6.02 | −0.23 | 0.51 |
| 20 | 1.58 | Eu 87% | 1.38 | −0.45 | 1.87 | 0.93 |
| 21 | 1.59 | Eu 84% | −7.77 | −5.57 | −1.64 | −5.00 |
| 22 | 1.63 | Eu 98% | −0.98 | 2.10 | 1.98 | 1.03 |
| 23 | 1.65 | Lu 68% | 3.83 | −2.86 | 0.67 | 0.55 |
| 24 | 1.68 | Eu 70% | 0.19 | 1.61 | 1.19 | 1.00 |
| 25 | 1.69 | Eu 88% | 0.19 | 1.61 | 1.19 | 1.00 |
| 26 | 1.72 | Eu 90% | −1.80 | −3.25 | −1.05 | −2.03 |
| 27 | 1.73 | Eu 98% | −0.40 | 1.80 | 1.70 | 1.03 |
| 28 | 1.76 | Eu 97% | 0.56 | 1.27 | 1.66 | 1.16 |
| 29 | 1.78 | Eu 86% | −0.31 | 1.69 | 1.61 | 1.00 |
| 30 | 1.82 | Eu 99% | −0.11 | 1.60 | 1.56 | 1.02 |
| 31 | 1.83 | Eu 97% | 1.31 | −0.42 | 2.08 | 0.99 |
| 32 | 1.85 | Eu 99% | 0.01 | 1.19 | 1.75 | 0.98 |
| 33 | 1.87 | Eu 96% | 0.02 | 1.03 | 1.67 | 0.91 |
| 34 | 1.90 | Eu 82% | 1.64 | 0.26 | 1.38 | 1.09 |
| 35 | 1.91 | Eu 99% | −0.01 | 1.12 | 1.93 | 1.02 |
| 36 | 1.93 | Eu 72% | 1.57 | −0.35 | 1.59 | 0.94 |
| 37 | 1.96 | Eu 93% | 1.46 | 1.18 | −0.93 | 0.57 |
| 38 | 1.99 | Eu 85% | 1.91 | 0.70 | −0.62 | 0.66 |
| 39 | 2.00 | Eu 91% | 0.66 | 0.66 | 1.24 | 0.85 |
| 40 | 2.01 | Eu 91% | 1.78 | 0.93 | −0.74 | 0.66 |
| 41 | 2.02 | Lu 75% | −0.01 | 2.05 | 0.64 | 0.90 |
| 42 | 2.03 | Eu 94% | 1.50 | 0.32 | 0.40 | 0.74 |
| 43 | 2.04 | Eu 85% | 1.50 | 0.32 | 0.40 | 0.74 |
| 44 | 2.06 | Eu 91% | 1.16 | 1.31 | −0.60 | 0.63 |
| 45 | 2.08 | Eu 62% | 1.72 | 0.00 | 1.39 | 1.04 |
| 46 | 2.08 | Eu 85% | 1.64 | −0.37 | 1.70 | 0.99 |
| 47 | 2.14 | Eu 91% | 1.48 | 0.82 | −0.09 | 0.73 |
| 48 | 2.19 | Eu 88% | 0.91 | 1.14 | 0.20 | 0.75 |
| 49 | 2.20 | Eu 89% | 1.85 | 0.76 | 0.08 | 0.90 |
| 50 | 2.22 | Eu 91% | 1.08 | 1.39 | 0.17 | 0.88 |
| 51 | 2.25 | Eu 99% | 0.56 | 0.23 | 1.79 | 0.86 |
| 52 | 2.25 | Eu 52% | 1.65 | 0.59 | 1.14 | 1.12 |
| 53 | 2.31 | Eu 89% | 1.03 | 0.79 | 1.55 | 1.13 |
| 54 | 2.37 | Eu 86% | 0.63 | 1.38 | 0.21 | 0.74 |
| 55 | 2.37 | Lu 90% | 0.63 | 1.38 | 0.21 | 0.74 |
| 56 | 2.38 | Eu 91% | 0.77 | 1.33 | 0.72 | 0.94 |
| 57 | 2.39 | Eu 93% | 1.83 | 0.80 | 0.54 | 1.06 |
| 58 | 2.41 | Eu 87% | 1.83 | 0.53 | 0.72 | 1.03 |
| 59 | 2.47 | Eu 97% | 0.98 | 1.55 | 1.24 | 1.26 |
| 60 | 2.50 | Lu 64% | 0.36 | 0.63 | 1.09 | 0.69 |
| 61 | 2.51 | Eu 98% | 0.91 | 1.93 | 1.02 | 1.29 |
| 62 | 2.53 | Eu 96% | 0.98 | 1.08 | 1.44 | 1.16 |
| 63 | 2.55 | Eu 97% | 1.63 | 0.91 | 1.16 | 1.23 |
| 64 | 2.61 | Eu 76% | 2.49 | 0.22 | 0.71 | 1.14 |
| 65 | 2.66 | Eu 62% | 2.74 | 0.01 | 0.73 | 1.16 |
| 66 | 2.70 | Lu 69% | 0.24 | −0.22 | 1.25 | 0.42 |
| 67 | 2.86 | Lu 91% | −0.20 | −0.70 | 1.28 | 0.13 |
| 68 | 2.95 | Lu 96% | 1.01 | 1.13 | 0.25 | 0.80 |
| 69 | 3.03 | Lu 97% | 2.50 | 0.61 | 0.10 | 1.07 |
| 70 | 3.27 | Lu 96% | 0.59 | 1.34 | 0.40 | 0.78 |
| 71 | 3.28 | Lu 94% | −0.41 | 2.12 | 0.34 | 0.68 |
| 72 | 3.37 | Lu 97% | 3.71 | −0.20 | 0.15 | 1.22 |
| 73 | 4.00 | Mg 83% | −8.19 | −3.33 | 1.30 | −3.41 |
| 74 | 4.60 | Mg 89% | 1.00 | 2.17 | 0.72 | 1.30 |
| 75 | 4.60 | Mg 88% | 0.90 | 1.97 | 0.90 | 1.26 |
| 76 | 4.72 | Mg 88% | 1.61 | 1.38 | 0.73 | 1.24 |
| 77 | 4.77 | Mg 99% | 1.67 | 1.33 | 0.67 | 1.22 |
| 78 | 4.79 | Mg 92% | 0.76 | 2.21 | 0.71 | 1.23 |
| 79 | 4.80 | Mg 88% | −1.93 | −6.06 | 1.53 | −2.15 |
| 80 | 4.82 | Mg 90% | 0.70 | 1.71 | 0.84 | 1.09 |
| 81 | 4.88 | Mg 92% | −1.06 | 3.13 | 1.32 | 1.13 |
| 82 | 5.24 | Mg 92% | 4.28 | 0.07 | 0.74 | 1.70 |
| 83 | 5.25 | Mg 92% | 4.35 | 0.04 | 0.69 | 1.69 |
| 84 | 5.39 | Mg 92% | 2.81 | 1.15 | 0.71 | 1.56 |
| 85 | 5.40 | Mg 92% | 2.80 | 1.07 | 0.70 | 1.52 |
| 86 | 5.59 | Mg 92% | 2.27 | −0.48 | 1.37 | 1.05 |
| 87 | 5.93 | Mg 95% | 0.98 | 0.72 | 0.57 | 0.76 |
| 88 | 5.94 | Mg 94% | 0.94 | 0.76 | 0.58 | 0.76 |
| 89 | 6.13 | Mg 96% | 0.60 | 1.12 | 0.58 | 0.77 |
| 90 | 6.17 | Mg 96% | 0.57 | 1.11 | 0.57 | 0.75 |

Over the whole mesh, with the branches numbered by frequency at each wave vector:

| Branch | Range (THz) | Mean γ | Its standard deviation | Heat capacity at 300 K (k) | Mostly |
| --- | --- | --- | --- | --- | --- |
| 1 | 0.12 to 1.07 | 0.90 | 0.65 | 0.999 | Eu 86% |
| 2 | 0.17 to 1.09 | 0.49 | 0.68 | 0.999 | Eu 88% |
| 3 | 0.27 to 1.10 | 0.51 | 0.51 | 0.998 | Eu 87% |
| 4 | 0.32 to 1.13 | 0.42 | 0.88 | 0.998 | Eu 85% |
| 5 | 0.39 to 1.15 | 0.46 | 0.74 | 0.998 | Eu 84% |
| 6 | 0.50 to 1.18 | 0.40 | 1.01 | 0.998 | Eu 84% |
| 7 | 0.60 to 1.20 | 0.54 | 0.74 | 0.998 | Eu 85% |
| 8 | 0.64 to 1.21 | 0.41 | 1.17 | 0.998 | Eu 87% |
| 9 | 0.74 to 1.23 | 0.66 | 0.40 | 0.997 | Eu 83% |
| 10 | 0.87 to 1.27 | 0.61 | 0.85 | 0.997 | Eu 86% |
| 11 | 0.92 to 1.30 | 0.45 | 1.11 | 0.997 | Eu 85% |
| 12 | 1.00 to 1.33 | 0.58 | 0.87 | 0.997 | Eu 85% |
| 13 | 1.10 to 1.36 | 0.59 | 0.75 | 0.997 | Eu 83% |
| 14 | 1.17 to 1.39 | 0.57 | 0.87 | 0.996 | Eu 86% |
| 15 | 1.24 to 1.42 | 0.70 | 0.48 | 0.996 | Eu 88% |
| 16 | 1.27 to 1.47 | 0.53 | 0.99 | 0.996 | Eu 84% |
| 17 | 1.28 to 1.51 | 0.54 | 1.06 | 0.996 | Eu 85% |
| 18 | 1.28 to 1.52 | 0.66 | 0.61 | 0.996 | Eu 83% |
| 19 | 1.30 to 1.55 | 0.52 | 0.95 | 0.995 | Eu 81% |
| 20 | 1.31 to 1.59 | 0.47 | 1.06 | 0.995 | Eu 83% |
| 21 | 1.33 to 1.59 | 0.51 | 1.04 | 0.995 | Eu 85% |
| 22 | 1.36 to 1.62 | 0.71 | 0.31 | 0.995 | Eu 85% |
| 23 | 1.40 to 1.67 | 0.71 | 0.21 | 0.995 | Eu 84% |
| 24 | 1.45 to 1.69 | 0.72 | 0.20 | 0.995 | Eu 84% |
| 25 | 1.49 to 1.71 | 0.67 | 0.45 | 0.995 | Eu 86% |
| 26 | 1.51 to 1.73 | 0.77 | 0.17 | 0.994 | Eu 86% |
| 27 | 1.52 to 1.74 | 0.76 | 0.19 | 0.994 | Eu 84% |
| 28 | 1.54 to 1.75 | 0.79 | 0.15 | 0.994 | Eu 83% |
| 29 | 1.55 to 1.79 | 0.78 | 0.15 | 0.994 | Eu 85% |
| 30 | 1.57 to 1.81 | 0.78 | 0.17 | 0.994 | Eu 84% |
| 31 | 1.59 to 1.82 | 0.81 | 0.15 | 0.994 | Eu 83% |
| 32 | 1.61 to 1.85 | 0.78 | 0.14 | 0.994 | Eu 83% |
| 33 | 1.64 to 1.87 | 0.74 | 0.18 | 0.993 | Eu 81% |
| 34 | 1.66 to 1.90 | 0.77 | 0.20 | 0.993 | Eu 81% |
| 35 | 1.69 to 1.92 | 0.77 | 0.18 | 0.993 | Eu 80% |
| 36 | 1.73 to 1.95 | 0.74 | 0.20 | 0.993 | Eu 78% |
| 37 | 1.77 to 1.96 | 0.76 | 0.23 | 0.993 | Eu 76% |
| 38 | 1.78 to 1.98 | 0.78 | 0.20 | 0.993 | Eu 78% |
| 39 | 1.82 to 2.00 | 0.79 | 0.19 | 0.992 | Eu 74% |
| 40 | 1.85 to 2.01 | 0.78 | 0.23 | 0.992 | Eu 72% |
| 41 | 1.86 to 2.03 | 0.81 | 0.20 | 0.992 | Eu 71% |
| 42 | 1.88 to 2.04 | 0.83 | 0.19 | 0.992 | Eu 73% |
| 43 | 1.91 to 2.05 | 0.86 | 0.18 | 0.992 | Eu 75% |
| 44 | 1.93 to 2.08 | 0.90 | 0.14 | 0.991 | Eu 80% |
| 45 | 1.98 to 2.12 | 0.91 | 0.14 | 0.991 | Eu 81% |
| 46 | 2.01 to 2.14 | 0.93 | 0.13 | 0.991 | Eu 82% |
| 47 | 2.03 to 2.15 | 0.93 | 0.17 | 0.991 | Eu 82% |
| 48 | 2.06 to 2.17 | 0.94 | 0.15 | 0.991 | Eu 79% |
| 49 | 2.09 to 2.21 | 0.97 | 0.17 | 0.990 | Eu 82% |
| 50 | 2.11 to 2.23 | 0.98 | 0.16 | 0.990 | Eu 82% |
| 51 | 2.13 to 2.26 | 0.97 | 0.20 | 0.990 | Eu 80% |
| 52 | 2.15 to 2.28 | 1.02 | 0.15 | 0.990 | Eu 83% |
| 53 | 2.16 to 2.32 | 1.06 | 0.12 | 0.989 | Eu 87% |
| 54 | 2.18 to 2.34 | 1.06 | 0.12 | 0.989 | Eu 84% |
| 55 | 2.20 to 2.37 | 1.09 | 0.09 | 0.989 | Eu 85% |
| 56 | 2.22 to 2.39 | 1.09 | 0.10 | 0.989 | Eu 85% |
| 57 | 2.23 to 2.42 | 1.10 | 0.08 | 0.988 | Eu 86% |
| 58 | 2.24 to 2.44 | 1.09 | 0.10 | 0.988 | Eu 83% |
| 59 | 2.26 to 2.46 | 1.09 | 0.12 | 0.988 | Eu 81% |
| 60 | 2.27 to 2.49 | 1.15 | 0.09 | 0.988 | Eu 86% |
| 61 | 2.28 to 2.50 | 1.16 | 0.11 | 0.988 | Eu 87% |
| 62 | 2.29 to 2.54 | 1.16 | 0.15 | 0.988 | Eu 87% |
| 63 | 2.35 to 2.56 | 1.06 | 0.20 | 0.987 | Eu 72% |
| 64 | 2.36 to 2.70 | 0.97 | 0.26 | 0.987 | Eu 63% |
| 65 | 2.43 to 2.70 | 0.80 | 0.28 | 0.986 | Lu 67% |
| 66 | 2.45 to 2.79 | 0.70 | 0.31 | 0.985 | Lu 80% |
| 67 | 2.65 to 3.01 | 0.61 | 0.25 | 0.983 | Lu 94% |
| 68 | 2.72 to 3.05 | 0.74 | 0.13 | 0.982 | Lu 95% |
| 69 | 2.88 to 3.12 | 0.83 | 0.14 | 0.981 | Lu 95% |
| 70 | 2.91 to 3.29 | 0.83 | 0.12 | 0.980 | Lu 95% |
| 71 | 3.18 to 3.35 | 0.86 | 0.14 | 0.977 | Lu 98% |
| 72 | 3.25 to 3.41 | 0.84 | 0.12 | 0.976 | Lu 98% |
| 73 | 4.01 to 4.49 | −2.59 | 0.51 | 0.963 | Mg 89% |
| 74 | 4.20 to 4.68 | −0.08 | 1.46 | 0.958 | Mg 91% |
| 75 | 4.48 to 4.71 | 1.22 | 0.35 | 0.956 | Mg 91% |
| 76 | 4.55 to 4.75 | 0.98 | 0.50 | 0.955 | Mg 90% |
| 77 | 4.65 to 4.78 | 1.22 | 0.11 | 0.954 | Mg 93% |
| 78 | 4.65 to 4.78 | 1.18 | 0.13 | 0.953 | Mg 92% |
| 79 | 4.76 to 4.82 | 1.07 | 0.56 | 0.953 | Mg 92% |
| 80 | 4.76 to 4.84 | 1.03 | 0.60 | 0.952 | Mg 92% |
| 81 | 4.85 to 5.31 | −0.40 | 1.07 | 0.946 | Mg 94% |
| 82 | 5.20 to 5.33 | 1.35 | 0.56 | 0.943 | Mg 94% |
| 83 | 5.25 to 5.34 | 1.45 | 0.36 | 0.942 | Mg 94% |
| 84 | 5.32 to 5.43 | 1.20 | 0.55 | 0.941 | Mg 94% |
| 85 | 5.33 to 5.46 | 1.45 | 0.25 | 0.940 | Mg 94% |
| 86 | 5.35 to 5.59 | 1.08 | 0.42 | 0.939 | Mg 94% |
| 87 | 5.93 to 6.05 | 0.77 | 0.01 | 0.927 | Mg 96% |
| 88 | 5.94 to 6.06 | 0.76 | 0.02 | 0.926 | Mg 96% |
| 89 | 6.04 to 6.13 | 0.75 | 0.03 | 0.925 | Mg 96% |
| 90 | 6.06 to 6.16 | 0.76 | 0.02 | 0.924 | Mg 97% |

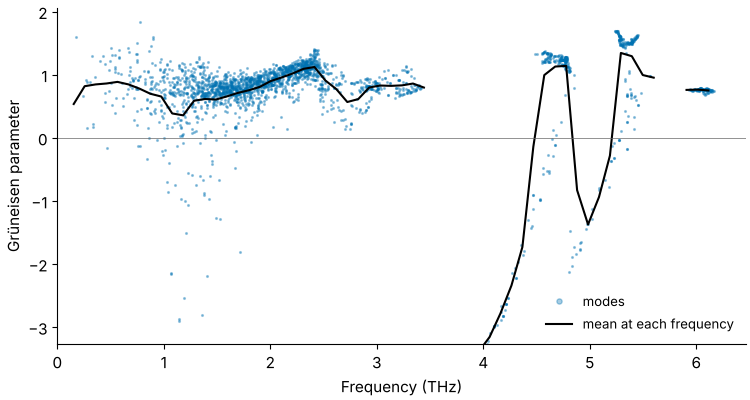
The volume Grüneisen parameters of 2,500 modes of F3 picked at random from the mesh, of which 13 lie outside the plot. A positive one softens as the crystal swells. Modes with a negative one hold 5.1% of the heat capacity at 300 K.

### Expansion to first order

Warming at a fixed cell builds up a thermal pressure, positive in compression, whose slope with temperature is Σ c·γᵢ/V over the modes, where c is a mode's heat capacity. Letting the cell yield turns that into α = S·Σ c·γ/V. At 300 K, Cv = 2.9471 k per atom and V = 37.117 Å³ per atom, so Cv/V = 1.0963 MPa/K.

| Direction | γ, weighted by heat capacity | Thermal pressure's slope (MPa/K) | α (10⁻⁶/K) |
| --- | --- | --- | --- |
| xx | 0.833 | 0.913 | 8.51 |
| yy | 0.623 | 0.683 | 4.65 |
| zz | 0.856 | 0.938 | 36.30 |
| yz | 0.000 | 0.000 | 0.00 |
| xz | 0.000 | 0.000 | 0.00 |
| xy | 0.000 | 0.000 | 0.00 |

The first three add up to a volume coefficient of 49.5×10⁻⁶/K, and the shears are engineering strains. The tensor's principal values are 4.6, 8.5, 36.3×10⁻⁶/K. Zero-point motion alone swells the static cell by 0.31% in volume. The heat capacity at constant pressure adds T·V·α·C·α, which is 0.0363 k per atom at 300 K.

| T (K) | γ = αBV/Cv | α along a (10⁻⁶/K) | along b | along c | α volume | Volume over the static one (%) | Cp (J/(K mol of atoms)) |
| --- | --- | --- | --- | --- | --- | --- | --- |
| 30 | 0.765 | 1.49 | 2.09 | 16.92 | 20.50 | 0.330 | 10.417 |
| 40 | 0.775 | 2.74 | 2.64 | 22.08 | 27.46 | 0.354 | 13.778 |
| 50 | 0.779 | 3.75 | 3.05 | 25.61 | 32.41 | 0.384 | 16.180 |
| 75 | 0.782 | 5.53 | 3.70 | 30.59 | 39.82 | 0.476 | 19.822 |
| 100 | 0.783 | 6.61 | 4.06 | 32.95 | 43.62 | 0.580 | 21.712 |
| 125 | 0.783 | 7.27 | 4.26 | 34.21 | 45.74 | 0.692 | 22.784 |
| 150 | 0.784 | 7.69 | 4.39 | 34.94 | 47.02 | 0.808 | 23.443 |
| 200 | 0.784 | 8.15 | 4.54 | 35.72 | 48.40 | 1.048 | 24.177 |
| 250 | 0.784 | 8.38 | 4.61 | 36.09 | 49.08 | 1.291 | 24.565 |
| 300 | 0.784 | 8.51 | 4.65 | 36.30 | 49.46 | 1.538 | 24.805 |
| 350 | 0.784 | 8.59 | 4.67 | 36.43 | 49.69 | 1.786 | 24.973 |
| 400 | 0.784 | 8.64 | 4.69 | 36.51 | 49.84 | 2.035 | 25.102 |
| 450 | 0.784 | 8.68 | 4.70 | 36.57 | 49.95 | 2.284 | 25.207 |
| 500 | 0.784 | 8.71 | 4.71 | 36.61 | 50.02 | 2.534 | 25.297 |
| 600 | 0.784 | 8.74 | 4.72 | 36.66 | 50.12 | 3.035 | 25.451 |
| 700 | 0.784 | 8.76 | 4.73 | 36.69 | 50.18 | 3.536 | 25.586 |
| 800 | 0.784 | 8.78 | 4.73 | 36.71 | 50.22 | 4.038 | 25.710 |

Under 30 K the mesh is too coarse for the few modes that count. By 900 K the strain from warming has passed 1.7% in the mean or 3% in one direction, and a theory of first order gives no value.

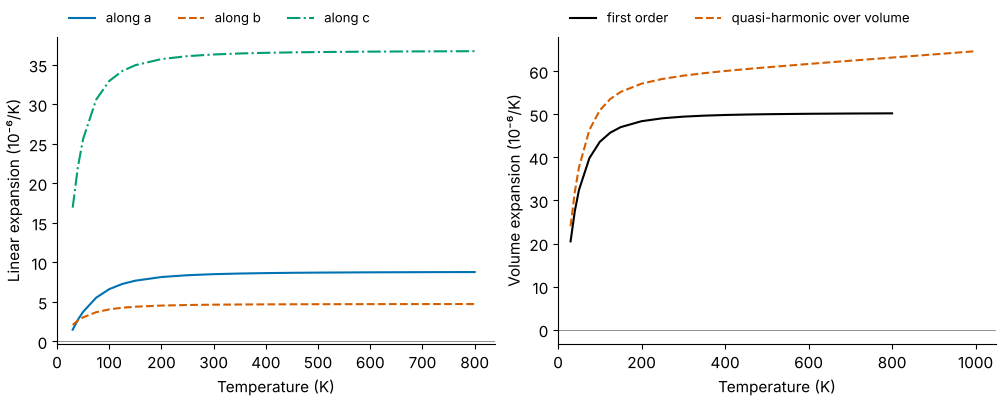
The coefficients of thermal expansion of F3, along the conventional cell's axes to first order (left) and of its volume (right). The first-order curves end before the strain from warming passes 1.7% in the mean or 3% in one direction. The quasi-harmonic curve ends where its least free energy leaves the volumes in the fit, or at 1,000 K.

### The quasi-harmonic approximation over volume

At each of these volumes the cell's shape and the atoms were relaxed in the static potential, and the phonons were calculated again. Energies are in meV per atom, the static one being measured from the static minimum.

| Change (%) | Volume (Å³/atom) | Static energy | Static pressure (GPa) | Lowest mode (THz) | Mean (THz) | Phonons' free energy at 0 K | 300 K | 600 K | 900 K | In the fit |
| --- | --- | --- | --- | --- | --- | --- | --- | --- | --- | --- |
| −3.5 | 35.818 | 2.59 | 0.656 | 0.12 | 2.604 | 16.16 | −78.84 | −266.32 | −494.12 | yes |
| −2.0 | 36.374 | 0.83 | 0.362 | 0.12 | 2.561 | 15.89 | −80.16 | −268.92 | −498.02 | yes |
| −1.0 | 36.746 | 0.20 | 0.177 | 0.12 | 2.538 | 15.74 | −80.87 | −270.32 | −500.11 | yes |
| 0.0 | 37.117 | 0.00 | 0.000 | 0.12 | 2.522 | 15.65 | −81.34 | −271.23 | −501.48 | yes |
| 1.0 | 37.488 | 0.20 | −0.170 | 0.12 | 2.498 | 15.50 | −82.08 | −272.71 | −503.69 | yes |
| 2.0 | 37.859 | 0.78 | −0.333 | 0.12 | 2.474 | 15.35 | −82.82 | −274.17 | −505.87 | yes |
| 3.5 | 38.416 | 2.35 | −0.566 | 0.12 | 2.440 | 15.14 | −83.92 | −276.34 | −509.12 | yes |
| 5.0 | 38.973 | 4.70 | −0.786 | 0.12 | 2.407 | 14.93 | −85.01 | −278.48 | −512.33 | yes |
| 7.0 | 39.715 | 8.99 | −1.062 | 0.12 | 2.364 | 14.66 | −86.44 | −281.31 | −516.56 | yes |
| 9.5 | 40.643 | 16.08 | −1.385 | 0.12 | 2.315 | 14.36 | −88.00 | −284.40 | −521.19 | yes |

The static energy is fitted by a third-order Birch–Murnaghan curve, which gives the calculated pressures within 0.01 GPa, and the phonons' free energy by a parabola, which misses it at 300 K by at most 0.144 meV per atom. Their sum F is least at the equilibrium volume. There B = V·∂²F/∂V², α = (∂s/∂V)/B with s the entropy, and Cp = Cv + T·V·B·α².

| T (K) | Volume (Å³/atom) | B (GPa) | α volume (10⁻⁶/K) | The same to first order | Cp (J/(K mol of atoms)) |
| --- | --- | --- | --- | --- | --- |
| 0 | 37.2519 | 17.2 | 0.0 | 0.0 | 0.000 |
| 50 | 37.2857 | 17.2 | 37.6 | 32.4 | 16.242 |
| 75 | 37.3255 | 17.1 | 46.4 | 39.8 | 19.885 |
| 100 | 37.3713 | 17.1 | 50.9 | 43.6 | 21.776 |
| 125 | 37.4196 | 17.0 | 53.6 | 45.7 | 22.850 |
| 150 | 37.4702 | 17.0 | 55.2 | 47.0 | 23.512 |
| 200 | 37.5764 | 16.9 | 57.1 | 48.4 | 24.256 |
| 250 | 37.6850 | 16.8 | 58.2 | 49.1 | 24.658 |
| 300 | 37.7959 | 16.6 | 59.0 | 49.5 | 24.914 |
| 350 | 37.9081 | 16.5 | 59.6 | 49.7 | 25.100 |
| 400 | 38.0215 | 16.4 | 60.1 | 49.8 | 25.247 |
| 450 | 38.1361 | 16.3 | 60.5 | 49.9 | 25.372 |
| 500 | 38.2519 | 16.2 | 60.9 | 50.0 | 25.483 |
| 600 | 38.4871 | 16.0 | 61.7 | 50.1 | 25.683 |
| 700 | 38.7272 | 15.7 | 62.4 | 50.2 | 25.868 |
| 800 | 38.9709 | 15.5 | 63.2 | 50.2 | 26.047 |
| 900 | 39.2194 | 15.3 | 63.9 | none | 26.224 |
| 1000 | 39.4715 | 15.0 | 64.7 | none | 26.401 |

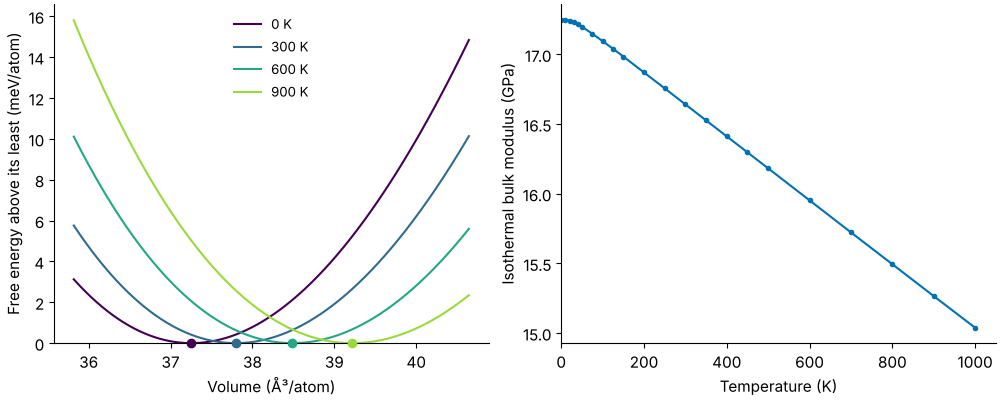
The fitted quasi-harmonic free energy of F3 against volume, each curve measured from its own lowest value, with a dot on each minimum that lies inside the range (left). The bulk modulus is the curvature at the minimum (right).

### Error bars

The first-order calculation was repeated with a supercell of 690 atoms, a mesh of 12×10×2 and strains of ±1.0%. Its lowest mode is 0.16 THz. At 300 K the two runs give the following.

| Run | α along a (10⁻⁶/K) | along b | along c | α volume | γ = αBV/Cv | Static B (GPa) | Cp (J/(K mol of atoms)) | Entropy (J/(K mol of atoms)) |
| --- | --- | --- | --- | --- | --- | --- | --- | --- |
| Main | 8.51 | 4.65 | 36.30 | 49.46 | 0.78 | 17.37 | 24.81 | 51.55 |
| Repeated | 12.07 | 15.33 | 27.37 | 54.78 | 0.87 | 17.38 | 24.86 | 51.55 |

The fit over volume was repeated without an outer volume.

| Fit | B (GPa) | α volume (10⁻⁶/K) |
| --- | --- | --- |
| All volumes | 16.64 | 58.97 |
| Without the smallest | 16.40 | 58.66 |
| Without the largest | 16.39 | 60.29 |

| Value | Source | Arithmetic | Change |
| --- | --- | --- | --- |
| Volume expansion, first order (10⁻⁶/K) | supercell, mesh and strain | 54.78 − 49.46 | 5.32 |
| Volume expansion, first order (10⁻⁶/K) | the two theories | 58.97 − 49.46 | 9.51 |
| Volume expansion, quasi-harmonic over volume (10⁻⁶/K) | the two theories | 49.46 − 58.97 | −9.51 |
| Volume expansion, quasi-harmonic over volume (10⁻⁶/K) | the fit's range | 60.29 − 58.97 | 1.32 |
| Grüneisen parameter, αBV/Cv | supercell, mesh and strain | 0.87 − 0.78 | 0.09 |
| Grüneisen parameter, αBV/Cv | the two theories | 9.51 × 0.0158, which is BV/Cv in 10⁶ K | 0.15 |
| Cp (J/(K mol of atoms)) | supercell, mesh and strain | 24.86 − 24.81 | 0.05 |
| Cp (J/(K mol of atoms)) | the expansion's bar | 2 × 10.90/49.46 × 0.30, which is Cp − Cv | 0.13 |
| Vibrational entropy (J/(K mol of atoms)) | supercell, mesh and strain | 51.55 − 51.55 | 0.00 |
| Static bulk modulus (GPa) | supercell, mesh and strain | 17.38 − 17.37 | 0.01 |
| Bulk modulus, quasi-harmonic over volume (GPa) | the fit's range | 16.39 − 16.64 | −0.25 |

A value's bar is the root of the sum of the squares of its changes, and at least one in the last place that is printed.

## The polymorph's values

| At 300 K | Value | Error bar | The bar covers |
| --- | --- | --- | --- |
| Volume expansion, first order (10⁻⁶/K) | 49.5 | ±10.9 | supercell, mesh and strain; the two theories |
| Volume expansion, quasi-harmonic over volume (10⁻⁶/K) | 59.0 | ±9.6 | the two theories; the fit's range |
| Grüneisen parameter, αBV/Cv | 0.78 | ±0.17 | supercell, mesh and strain; the two theories |
| Cp (J/(K mol of atoms)) | 24.81 | ±0.14 | supercell, mesh and strain; the expansion's bar |
| Vibrational entropy (J/(K mol of atoms)) | 51.55 | ±0.01 | supercell, mesh and strain |
| Static bulk modulus (GPa) | 17.4 | ±0.1 | supercell, mesh and strain |
| Bulk modulus, quasi-harmonic over volume (GPa) | 16.6 | ±0.2 | the fit's range |
| Cp (J/(g K)) | 0.189 | ±0.001 | supercell, mesh and strain; the expansion's bar |
| Debye temperature of the hot limit, from the mean square frequency (K) | 180 | not calculated | nothing |

The linear expansion of F3 at 300 K, to first order and in 10⁻⁶/K, is:

| Run | Along a | Along b | Along c | Least principal value | Middle | Greatest |
| --- | --- | --- | --- | --- | --- | --- |
| Main | 8.5 | 4.6 | 36.3 | 4.6 | 8.5 | 36.3 |
| Repeated with other settings | 12.1 | 15.3 | 27.4 | 12.1 | 15.3 | 27.4 |

No bar covers anharmonicity beyond the quasi-harmonic level or the functional's error. The potential has no spins, so magnetic order, its heat capacity and its coupling to the lattice are left out. Values above room temperature assume that the phase survives. The electrons' heat capacity is left out.
